# Growing a film: the amorphous limit and substrates: SrVPo3, polymorph S1

The nominal charges in SrVPo3 are Sr +2, V +4 and Po -2.

Five copies of S1, of 100 atoms each, were melted in the learned potential at 2500 K, which is superheated and no melting point, and held there for 4 ps. Each liquid was relaxed as it stood, and also cooled from 1875 to 500 K at 85.9 K/ps and then relaxed.

To melt it, the crystal was expanded and heated in steps. The slowest element's mean square displacement in each step, as the median of the five, and then in each held liquid over its second half:
```
1200 K  0.73 Å²
1600 K  1.42 Å²
2000 K  2.10 Å²
2500 K  4.68 Å²
in the liquids: 7.4 6.8 6.9 7.1 6.7 Å²
```

Energies in meV/atom at 0 K. Strongest Bragg peak (S1 has 1.00; above 0.5 not counted as a glass). Share of the nominal anions bonded to another one.
```
melt  quench   E - E(S1)  V/V(S1)  Bragg peak  paired anions
   1  at once     +112.9     1.12        0.16           0.77
   2  at once      +96.4     1.17        0.14           0.80
   3  at once     +102.6     1.11        0.14           0.85
   4  at once     +106.0     1.10        0.16           0.83
   5  at once     +102.1     1.12        0.15           0.72  not fully relaxed
   1  cooled       +66.1     1.11        0.14           0.75
   2  cooled       +67.3     1.09        0.18           0.75
   3  cooled       +72.8     1.11        0.16           0.83
   4  cooled       +76.2     1.08        0.15           0.72
   5  cooled       +81.6     1.12        0.18           0.68
at once: 5 glasses, lowest +96.4, mean +104.0, standard deviation 6.1
cooled: 5 glasses, lowest +66.1, mean +72.8, standard deviation 6.4
```

The samples are small and were cooled in picoseconds, so a real amorphous film would lie lower, and the limit is an upper bound. The standard deviation is between melts, and leaves out the error of the potential. Only lattices were compared, with nothing calculated of the interface or of reactions at it. Matches in large cells often arise by chance. The glasses have more bonds between anions than the crystal, so they aren't quite the same compound in another arrangement.

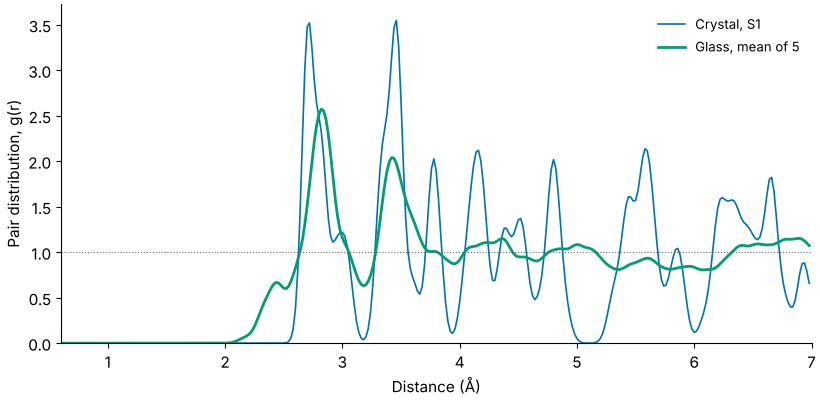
The pair distribution of all atoms in S1 and in the cooled glasses, broadened by 0.05 Å.

Each close polymorph's matches follow. Planes are indexed in the conventional cell on the first line, and a positive strain stretches the film.

```
S1: P1, a b c 6.868 7.050 14.103, angles 82.8 80.3 90.0, from DFT
substrate  face        film plane  cells, film:substrate  area (Å²)  film's strains (%)
KCl        (0 0 1)     (0 0 1)                       2:5       97.0  +1.42 -1.19
BaF2       (0 0 1)     (0 0 1)                       2:5       95.0  +0.37 -2.22
Pt         (1 1 1)     (0 0 1)                      2:15      100.2  +2.38 +1.11
SrTiO3     (1 1 0)     (0 1 -1)                      1:5      107.4  -1.66 -2.86
KTaO3      (1 1 0)     (0 1 -1)                      1:5      112.1  +0.48 -0.75
GaAs       (1 1 0)     (0 1 -1)                      1:5      112.8  +0.81 -0.43
substrates that match: 7 of 29, the first 6 shown
```

```
S3: P1, a b c 6.850 7.021 13.924, angles 89.8 86.6 89.4, from DFT
substrate  face        film plane  cells, film:substrate  area (Å²)  film's strains (%)
KCl        (0 0 1)     (0 0 1)                       2:5       97.0  +1.80 -0.89
BaF2       (0 0 1)     (0 0 1)                       2:5       95.0  +0.74 -1.92
Al2O3      (0 1 -1 2)  (0 1 0)                       1:4       97.2  +2.15 -0.04
Pt         (1 1 1)     (0 0 1)                      2:15      100.2  +2.97 +1.22
substrates that match: 4 of 29
```

```
S26: P1, a b c 9.618 14.610 14.916, angles 90.0 90.3 109.2, from DFT
substrates that match: 0 of 29
```

```
S40: P1, a b c 9.511 14.303 15.182, angles 90.7 90.3 108.2, from DFT
substrates that match: 0 of 29
```

```
S11: P1, a b c 9.530 14.501 15.030, angles 89.8 89.8 71.5, from DFT
substrates that match: 0 of 29
```

```
S29: P1, a b c 9.500 14.526 14.941, angles 89.8 89.9 71.8, from DFT
substrates that match: 0 of 29
```

```
S27: P1, a b c 6.853 7.092 14.575, angles 104.0 90.5 92.2, from DFT
substrate  face        film plane  cells, film:substrate  area (Å²)  film's strains (%)
Al2O3      (0 1 -1 2)  (0 0 1)                       1:2       48.6  +2.58 -2.43
MgF2       (1 1 0)     (0 0 1)                       2:5       98.4  +1.65 -0.30
Ge         (1 1 1)     (1 0 0)                       1:7       96.9  -1.06 -2.37
GaAs       (1 1 1)     (1 0 0)                       1:7       96.7  -1.14 -2.45
KCl        (0 0 1)     (0 0 1)                       2:5       97.0  +2.55 -2.58
Cu         (1 1 1)     (0 0 1)                      2:17       93.3  -1.13 -2.82
substrates that match: 7 of 29, the first 6 shown
```

```
S52: P1, a b c 6.906 7.137 14.283, angles 81.9 89.5 84.6, from DFT
substrate  face        film plane  cells, film:substrate  area (Å²)  film's strains (%)
Al2O3      (0 1 -1 2)  (0 0 1)                       1:2       48.6  +1.49 -2.39
MgF2       (1 1 0)     (0 0 1)                       2:5       98.4  +2.20 -1.84
TiO2       (1 1 0)     (0 0 1)                       2:5       95.6  +0.25 -2.79
substrates that match: 3 of 29
```

```
S7: P1, a b c 6.633 6.782 15.828, angles 101.2 93.9 90.4, from DFT
substrate  face        film plane  cells, film:substrate  area (Å²)  film's strains (%)
MgO        (0 0 1)     (0 0 1)                       1:5       43.8  -0.15 -2.44
InP        (0 0 1)     (0 0 1)                       2:5       86.6  -0.72 -3.00
Cu         (1 1 1)     (0 1 0)                      1:19      104.3  +1.08 -1.48
CdTe       (1 1 0)     (0 0 1)                       2:3       90.3  +2.06 -1.68
GaP        (1 1 1)     (1 0 1)                       1:9      115.3  +0.48 -2.25
Si         (1 1 1)     (1 0 1)                       1:9      115.1  +0.39 -2.34
substrates that match: 7 of 29, the first 6 shown
```

Those substrates' conventional cells, in Å, as relaxed in r²SCAN+rVV10:
```
KCl      Fm-3m     6.230 6.230 6.230
BaF2     Fm-3m     6.166 6.166 6.166
Pt       Fm-3m     3.929 3.929 3.929
SrTiO3   Pm-3m     3.897 3.897 3.897
KTaO3    Pm-3m     3.982 3.982 3.982
GaAs     F-43m     5.649 5.649 5.649
Al2O3    R-3c      4.750 4.750 12.962
MgF2     P4_2/mnm  4.595 4.595 3.030
Ge       Fd-3m     5.654 5.654 5.654
Cu       Fm-3m     3.561 3.561 3.561
TiO2     P4_2/mnm  4.583 4.583 2.951
MgO      Fm-3m     4.187 4.187 4.187
InP      F-43m     5.887 5.887 5.887
CdTe     F-43m     6.523 6.523 6.523
GaP      F-43m     5.439 5.439 5.439
Si       Fd-3m     5.434 5.434 5.434
```
